# The orderings of Cs8Sr2Mn2HgPb3Br24 on framework F1

The nominal charges in Cs8Sr2Mn2HgPb3Br24 are Cs +1, Sr +2, Mn +2, Hg +2, Pb +2 and Br -1. This lists ways in which its elements can be arranged on one framework, each relaxed, atoms and cell together. These energies come from a learned interatomic potential, not from DFT, and are for static structures at zero pressure.

Framework F1 was taken from state S1. In its cell of 40 atoms, Mn, Sr, Hg and Pb share sites, which gives 1680 arrangements. With the shared sites taken as alike it has space group Pnma, and 16 symmetry operations map the cell on itself. Symmetry leaves 112 distinct ones, and all were relaxed.

The mean cell, in Å and degrees: a 8.884, b 10.583, c 16.371, α 90.0, β 90.0, γ 65.2
Its other atoms, in fractional coordinates:
Cs 0.666 0.919 0.672
Cs 0.336 0.081 0.328
Cs 0.917 0.418 0.828
Cs 0.084 0.582 0.171
Cs 0.167 0.917 0.672
Cs 0.834 0.082 0.328
Cs 0.417 0.418 0.828
Cs 0.585 0.582 0.172
Br 0.887 0.971 0.104
Br 0.111 0.032 0.896
Br 0.141 0.463 0.398
Br 0.863 0.528 0.604
Br 0.022 0.707 0.791
Br 0.978 0.295 0.211
Br 0.271 0.207 0.708
Br 0.730 0.792 0.291
Br 0.958 0.832 0.502
Br 0.041 0.166 0.499
Br 0.212 0.332 0.999
Br 0.793 0.668 0.001
Br 0.394 0.972 0.106
Br 0.609 0.033 0.897
Br 0.645 0.466 0.396
Br 0.362 0.526 0.606
Br 0.524 0.705 0.789
Br 0.478 0.295 0.210
Br 0.775 0.204 0.712
Br 0.227 0.796 0.287
Br 0.462 0.831 0.502
Br 0.542 0.167 0.499
Br 0.709 0.333 0.999
Br 0.291 0.670 0.001
The shared sites:
1 0.207 0.332 0.559
2 0.295 0.661 0.440
3 0.044 0.165 0.060
4 0.793 0.663 0.442
5 0.707 0.334 0.560
6 0.957 0.837 0.941
7 0.458 0.838 0.940
8 0.544 0.166 0.060

Each line gives the elements on the shared sites in that order, the space group before relaxing if it isn't P1, the number of arrangements that symmetry makes the same as this one, the relaxed volume in Å³/atom, and the energy in meV per atom above the lowest state of Cs8Sr2Mn2HgPb3Br24 that the search found. These are the 100 lowest of the 112, in no order.

Pb Sr Hg Sr Mn Pb Mn Pb, ×16, 34.85, +1.4
Sr Hg Pb Pb Mn Mn Pb Sr, ×16, 34.87, +1.6
Sr Pb Pb Sr Hg Mn Pb Mn, ×16, 34.85, +2.3
Sr Pb Mn Hg Pb Mn Pb Sr, ×16, 34.73, +0.9
Pb Mn Sr Sr Mn Pb Hg Pb, ×16, 34.79, +1.7
Pb Sr Sr Mn Hg Pb Mn Pb, ×16, 34.90, +2.5
Pb Sr Sr Mn Pb Hg Pb Mn, ×16, 34.90, +3.3
Sr Pb Hg Pb Mn Sr Pb Mn, ×16, 35.03, +4.9
Mn Pb Hg Pb Sr Mn Pb Sr, ×16, 34.92, +3.0
Mn Sr Hg Pb Pb Mn Pb Sr, ×16, 34.90, +1.7
Sr Mn Hg Pb Sr Pb Mn Pb, ×16, 34.88, +1.7
Pb Hg Sr Mn Pb Sr Pb Mn, ×16, 35.15, +5.7
Mn Pb Sr Pb Pb Mn Hg Sr, Cm, ×8, 35.09, +4.0
Mn Mn Sr Sr Hg Pb Pb Pb, ×16, 35.02, 0.0
Hg Mn Sr Pb Sr Pb Mn Pb, ×16, 34.87, +0.4
Sr Pb Mn Pb Pb Mn Hg Sr, ×16, 35.04, +0.3
Pb Hg Sr Mn Sr Pb Mn Pb, ×16, 35.01, +4.3
Sr Mn Sr Hg Pb Pb Mn Pb, ×16, 35.02, +4.0
Pb Sr Pb Mn Sr Pb Mn Hg, ×16, 34.83, +2.3
Sr Sr Hg Pb Mn Pb Mn Pb, ×16, 34.93, +2.6
Sr Hg Pb Mn Sr Pb Mn Pb, ×16, 35.00, +3.9
Sr Mn Hg Pb Pb Sr Pb Mn, ×16, 35.09, +4.0
Sr Pb Hg Mn Pb Sr Pb Mn, ×16, 35.03, +2.6
Sr Mn Pb Sr Pb Pb Mn Hg, ×16, 34.95, +1.8
Pb Sr Pb Mn Sr Hg Mn Pb, ×16, 35.05, +5.0
Mn Sr Hg Pb Sr Pb Mn Pb, ×16, 34.87, +2.3
Sr Pb Pb Hg Sr Mn Pb Mn, ×16, 34.80, +1.7
Sr Pb Hg Mn Sr Pb Mn Pb, ×16, 34.89, +0.5
Hg Pb Sr Mn Sr Pb Mn Pb, ×16, 34.88, +0.8
Sr Pb Mn Pb Pb Sr Hg Mn, Cm, ×8, 35.11, +3.9
Mn Pb Sr Pb Pb Sr Hg Mn, ×16, 34.94, +3.0
Pb Hg Sr Mn Pb Mn Pb Sr, ×16, 35.06, +4.6
Pb Hg Sr Pb Pb Mn Sr Mn, ×16, 34.73, +1.1
Pb Sr Sr Hg Pb Mn Pb Mn, ×16, 34.87, +3.0
Hg Sr Sr Mn Pb Pb Mn Pb, ×16, 34.90, +0.9
Mn Pb Hg Pb Sr Sr Pb Mn, ×16, 35.03, +5.0
Sr Pb Hg Pb Mn Mn Pb Sr, ×16, 34.90, +3.1
Mn Hg Pb Sr Mn Pb Sr Pb, ×16, 35.09, +3.7
Mn Hg Pb Pb Sr Mn Pb Sr, ×16, 34.91, +2.5
Pb Sr Pb Sr Pb Mn Hg Mn, ×16, 35.09, +1.0
Sr Pb Hg Sr Pb Mn Pb Mn, ×16, 35.06, +0.7
Sr Pb Pb Pb Sr Mn Hg Mn, ×16, 35.10, +1.3
Hg Sr Pb Pb Sr Mn Pb Mn, ×16, 34.81, +2.5
Pb Hg Mn Pb Sr Mn Pb Sr, ×16, 34.85, +2.3
Pb Mn Sr Hg Mn Pb Sr Pb, ×16, 35.09, +0.8
Pb Mn Sr Sr Pb Hg Pb Mn, ×16, 34.91, +2.9
Sr Mn Hg Pb Mn Pb Sr Pb, ×16, 34.75, +1.9
Pb Mn Sr Sr Hg Pb Mn Pb, ×16, 34.85, +2.0
Pb Sr Sr Mn Mn Pb Hg Pb, ×16, 34.82, +2.3
Mn Pb Sr Pb Hg Mn Pb Sr, Cm, ×8, 35.07, +2.9
Sr Pb Mn Pb Hg Mn Pb Sr, ×16, 34.86, +2.8
Pb Hg Sr Mn Mn Pb Sr Pb, ×16, 35.11, +1.3
Sr Hg Mn Pb Pb Mn Pb Sr, ×16, 34.78, +2.0
Sr Pb Sr Pb Mn Hg Pb Mn, ×16, 34.85, +3.4
Sr Sr Hg Pb Pb Mn Pb Mn, ×16, 35.05, +0.3
Hg Pb Pb Sr Sr Mn Pb Mn, ×16, 34.81, +3.2
Sr Pb Pb Hg Mn Mn Pb Sr, ×16, 34.83, +1.5
Mn Sr Hg Sr Pb Pb Mn Pb, ×16, 34.83, +1.7
Pb Mn Hg Pb Sr Mn Pb Sr, ×16, 34.93, +2.8
Pb Pb Hg Mn Sr Sr Pb Mn, ×16, 35.02, +2.6
Pb Mn Pb Sr Sr Pb Mn Hg, ×16, 34.92, +1.4
Mn Pb Hg Sr Sr Pb Mn Pb, ×16, 34.83, +2.1
Sr Sr Pb Mn Pb Hg Mn Pb, ×16, 35.06, +5.3
Pb Mn Sr Mn Hg Pb Sr Pb, ×16, 35.14, +4.3
Sr Mn Sr Pb Hg Pb Mn Pb, ×16, 34.90, +2.4
Pb Pb Mn Pb Sr Sr Hg Mn, Cm, ×8, 35.06, +3.7
Pb Hg Sr Sr Mn Pb Mn Pb, ×16, 34.89, +2.2
Pb Pb Sr Pb Mn Mn Hg Sr, Cm, ×8, 35.03, +2.7
Sr Pb Pb Pb Mn Mn Hg Sr, ×16, 35.06, +3.9
Sr Hg Pb Sr Mn Pb Mn Pb, ×16, 34.96, +2.9
Mn Pb Pb Pb Sr Sr Hg Mn, ×16, 34.88, +3.8
Pb Pb Sr Pb Mn Sr Hg Mn, ×16, 34.90, +0.8
Pb Sr Sr Hg Mn Pb Mn Pb, ×16, 34.93, +2.4
Pb Pb Mn Pb Sr Mn Hg Sr, ×16, 35.05, +0.9
Pb Pb Sr Hg Pb Mn Sr Mn, ×16, 34.83, +2.6
Pb Mn Sr Hg Pb Sr Pb Mn, ×16, 35.07, +3.9
Pb Sr Pb Sr Mn Hg Mn Pb, Cm, ×8, 35.12, +4.3
Sr Hg Pb Pb Sr Mn Pb Mn, ×16, 34.76, +1.7
Mn Pb Pb Pb Sr Mn Hg Sr, ×16, 35.12, +5.8
Sr Pb Pb Pb Mn Sr Hg Mn, ×16, 34.93, +2.0
Mn Hg Pb Sr Sr Pb Mn Pb, ×16, 34.88, +1.7
Mn Pb Hg Sr Pb Mn Pb Sr, ×16, 34.87, +1.6
Sr Sr Pb Mn Pb Pb Mn Hg, ×16, 34.85, +2.8
Hg Pb Pb Pb Sr Mn Sr Mn, ×16, 34.78, +3.0
Pb Pb Hg Pb Sr Mn Sr Mn, ×16, 35.06, +0.8
Sr Pb Hg Sr Mn Pb Mn Pb, ×16, 34.88, +2.4
Pb Mn Hg Pb Sr Sr Pb Mn, ×16, 35.08, +4.0
Hg Mn Sr Mn Pb Pb Sr Pb, ×16, 35.10, +4.1
Sr Hg Sr Mn Pb Pb Mn Pb, ×16, 35.03, +4.3
Pb Mn Sr Hg Sr Pb Mn Pb, ×16, 35.00, +3.9
Pb Pb Mn Hg Sr Mn Pb Sr, ×16, 34.75, +1.5
Mn Pb Pb Hg Sr Mn Pb Sr, ×16, 34.87, +2.3
Sr Sr Pb Pb Hg Mn Pb Mn, ×16, 34.82, +2.0
Sr Pb Mn Pb Sr Hg Pb Mn, Cm, ×8, 35.14, +4.5
Mn Pb Sr Pb Sr Hg Pb Mn, ×16, 34.93, +2.0
Pb Sr Pb Mn Mn Hg Sr Pb, ×16, 34.78, +3.2
Pb Sr Mn Sr Pb Hg Pb Mn, Cm, ×8, 35.13, +4.5
Mn Mn Hg Pb Sr Pb Sr Pb, ×16, 34.72, +1.2
Hg Mn Sr Sr Pb Pb Mn Pb, ×16, 34.88, +0.5
Hg Pb Mn Pb Pb Sr Sr Mn, ×8, 34.92, +6.8

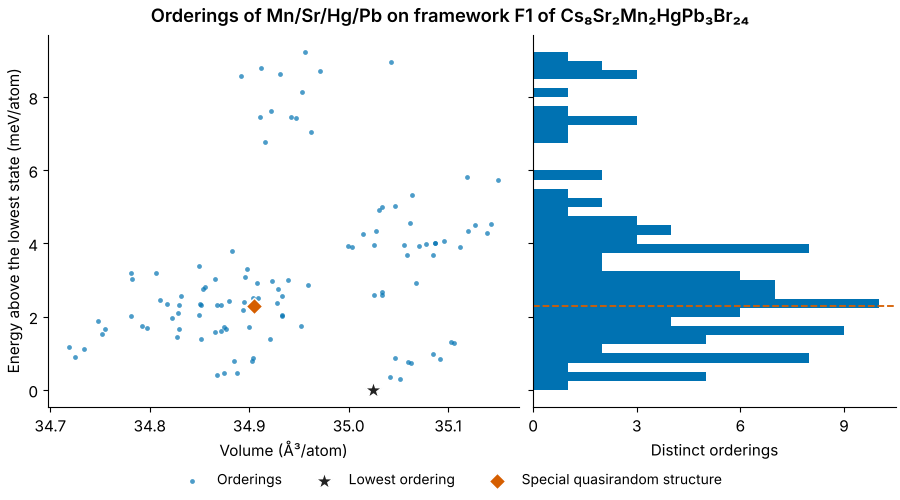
The 112 distinct orderings of Mn/Sr/Hg/Pb in the 40-atom cell of framework F1 lie from 0.0 to +9.2 meV/atom once relaxed. The special quasirandom structure lies at +2.3. The mean over all arrangements is +3.0.
